# Permittivity and Born charges: K2Ca2Ge3F18, polymorph F3-1

The nominal charges in K2Ca2Ge3F18 are K +1, Ca +2, Ge +4 and F -1.

## The electrons' response

A steady field polarises the electrons while the nuclei stay where they are. Density-functional perturbation theory gives that response, local fields included, here in r²SCAN in our DFT code, starting from a mesh of 4×2×2 k-points. The cell is the one that was relaxed for the vibrations, in r²SCAN+rVV10, and the axes are its Cartesian ones. The gap in this run is 7.19 eV.

It returned the following, as our script lays it out, with the sites numbered from 0 in the order F1, F2, F3, F4, F5, F6, F7, F8, F9, F10, F11, F12, F13, F14, F15, F16, F17, F18, F19, F20, F21, F22, F23, F24, F25, F26, F27, F28, F29, F30, F31, F32, F33, F34, F35, F36, K1, K2, K3, K4, Ca1, Ca2, Ca3, Ca4, Ge1, Ge2, Ge3, Ge4, Ge5, Ge6.

```
  ε∞ (high-frequency dielectric tensor):
        2.017676    -0.000000     0.006378
       -0.000000     2.013231    -0.000000
        0.006378    -0.000000     1.987245
  Born effective charges Z* (e; rows j = field, columns β = displacement):
    site 0:
         -1.040118    -0.222293    -0.380377
         -0.242042    -0.856868    -0.282229
         -0.382786    -0.267292    -1.105088
    site 1:
         -0.968377     0.285262    -0.088520
          0.270824    -1.068747     0.043585
         -0.077881     0.033063    -0.863458
    site 2:
         -0.916946    -0.172399    -0.236046
         -0.169997    -1.006939    -0.101798
         -0.228348    -0.116981    -1.084021
    site 3:
         -0.916946    -0.172399    -0.236046
         -0.169997    -1.006939    -0.101798
         -0.228348    -0.116981    -1.084021
    site 4:
         -0.916946     0.172399    -0.236046
          0.169997    -1.006939     0.101798
         -0.228348     0.116981    -1.084021
    site 5:
         -0.916946     0.172399    -0.236046
          0.169997    -1.006939     0.101798
         -0.228348     0.116981    -1.084021
    site 6:
         -0.867505    -0.032263    -0.269873
         -0.015292    -0.877052    -0.027703
         -0.293806    -0.032653    -1.186527
    site 7:
         -1.040118     0.222293    -0.380377
          0.242042    -0.856868     0.282229
         -0.382786     0.267292    -1.105088
    site 8:
         -0.894432     0.307922     0.057472
          0.311116    -1.135794    -0.042367
          0.057634    -0.044971    -0.876706
    site 9:
         -0.894432    -0.307922     0.057472
         -0.311116    -1.135794     0.042367
          0.057634     0.044971    -0.876706
    site 10:
         -0.867505     0.032263    -0.269873
          0.015292    -0.877052     0.027703
         -0.293806     0.032653    -1.186527
    site 11:
         -1.250634     0.287192     0.356170
          0.274135    -0.815345    -0.196805
          0.375713    -0.209265    -1.007456
    site 12:
         -1.073213    -0.364656     0.238245
         -0.361527    -1.026611     0.215159
          0.233360     0.207571    -0.963731
    site 13:
         -0.917921     0.176521     0.154903
          0.199104    -0.994798    -0.265806
          0.148127    -0.246213    -0.889326
    site 14:
         -1.250634     0.287192     0.356170
          0.274135    -0.815345    -0.196805
          0.375713    -0.209265    -1.007456
    site 15:
         -0.968377    -0.285262    -0.088520
         -0.270824    -1.068747    -0.043585
         -0.077881    -0.033063    -0.863458
    site 16:
         -1.250634    -0.287192     0.356170
         -0.274135    -0.815345     0.196805
          0.375713     0.209265    -1.007456
    site 17:
         -0.867505     0.032263    -0.269873
          0.015292    -0.877052     0.027703
         -0.293806     0.032653    -1.186527
    site 18:
         -1.073213     0.364656     0.238245
          0.361527    -1.026611    -0.215159
          0.233360    -0.207571    -0.963731
    site 19:
         -0.917921    -0.176521     0.154903
         -0.199104    -0.994798     0.265806
          0.148127     0.246213    -0.889326
    site 20:
         -0.968377     0.285262    -0.088520
          0.270824    -1.068747     0.043585
         -0.077881     0.033063    -0.863458
    site 21:
         -1.040118    -0.222293    -0.380377
         -0.242042    -0.856868    -0.282229
         -0.382786    -0.267292    -1.105088
    site 22:
         -1.040118     0.222293    -0.380377
          0.242042    -0.856868     0.282229
         -0.382786     0.267292    -1.105088
    site 23:
         -0.867505    -0.032263    -0.269873
         -0.015292    -0.877052    -0.027703
         -0.293806    -0.032653    -1.186527
    site 24:
         -1.240642     0.486957     0.127184
          0.465186    -1.174174    -0.162932
          0.120795    -0.173813    -0.662680
    site 25:
         -0.894432    -0.307922     0.057472
         -0.311116    -1.135794     0.042367
          0.057634     0.044971    -0.876706
    site 26:
         -0.917921    -0.176521     0.154903
         -0.199104    -0.994798     0.265806
          0.148127     0.246213    -0.889326
    site 27:
         -1.073213     0.364656     0.238245
          0.361527    -1.026611    -0.215159
          0.233360    -0.207571    -0.963731
    site 28:
         -1.073213    -0.364656     0.238245
         -0.361527    -1.026611     0.215159
          0.233360     0.207571    -0.963731
    site 29:
         -0.894432     0.307922     0.057472
          0.311116    -1.135794    -0.042367
          0.057634    -0.044971    -0.876706
    site 30:
         -0.917921     0.176521     0.154903
          0.199104    -0.994798    -0.265806
          0.148127    -0.246213    -0.889326
    site 31:
         -1.240642    -0.486957     0.127184
         -0.465186    -1.174174     0.162932
          0.120795     0.173813    -0.662680
    site 32:
         -1.250634    -0.287192     0.356170
         -0.274135    -0.815345     0.196805
          0.375713     0.209265    -1.007456
    site 33:
         -0.968377    -0.285262    -0.088520
         -0.270824    -1.068747    -0.043585
         -0.077881    -0.033063    -0.863458
    site 34:
         -1.240642    -0.486957     0.127184
         -0.465186    -1.174174     0.162932
          0.120795     0.173813    -0.662680
    site 35:
         -1.240642     0.486957     0.127184
          0.465186    -1.174174    -0.162932
          0.120795    -0.173813    -0.662680
    site 36:
          1.171943     0.023582    -0.014984
          0.007941     1.228100     0.140231
         -0.036022     0.132641     1.233946
    site 37:
          1.171943    -0.023582    -0.014984
         -0.007941     1.228100    -0.140231
         -0.036022    -0.132641     1.233946
    site 38:
          1.171943    -0.023582    -0.014984
         -0.007941     1.228100    -0.140231
         -0.036022    -0.132641     1.233946
    site 39:
          1.171943     0.023582    -0.014984
          0.007941     1.228100     0.140231
         -0.036022     0.132641     1.233946
    site 40:
          2.531099    -0.008614    -0.009778
          0.000908     2.408000    -0.072950
          0.030366    -0.100677     2.310257
    site 41:
          2.531099     0.008614    -0.009778
         -0.000908     2.408000     0.072950
          0.030366     0.100677     2.310257
    site 42:
          2.531099     0.008614    -0.009778
         -0.000908     2.408000     0.072950
          0.030366     0.100677     2.310257
    site 43:
          2.531099    -0.008614    -0.009778
          0.000908     2.408000    -0.072950
          0.030366    -0.100677     2.310257
    site 44:
          3.704975    -0.038807     0.089007
         -0.049652     3.293819     0.260153
          0.007376     0.249092     3.559672
    site 45:
          3.704975     0.038807     0.089007
          0.049652     3.293819    -0.260153
          0.007376    -0.249092     3.559672
    site 46:
          3.614260    -0.071553     0.021101
          0.031893     3.673318     0.208304
          0.049160     0.214824     3.314953
    site 47:
          3.614260     0.071553     0.021101
         -0.031893     3.673318    -0.208304
          0.049160    -0.214824     3.314953
    site 48:
          3.614260     0.071553     0.021101
         -0.031893     3.673318    -0.208304
          0.049160    -0.214824     3.314953
    site 49:
          3.614260    -0.071553     0.021101
          0.031893     3.673318     0.208304
          0.049160     0.214824     3.314953
  Z* charge neutrality: 0.03593217 e pre-enforcement
  ε∞ is read to err by 0.003408, Z* by 0.000174 e
```

This build chooses its own k-points for the field. Its relative estimates, times the values, put the error of ε∞ at 0.00341 and that of the charges at 0.000174 e.

The principal values of the electronic permittivity ε∞ are 1.986, 2.013 and 2.019, with a mean of 2.006. Their square roots, 1.409, 1.419 and 1.421, are the refractive indices well below the gap and above the vibrations.

## Born charges

A Born charge Z*(αβ) is the dipole along α that appears for each Å that the atom moves along β, which is also the force along β in a field along α. The charges have to sum to zero over the cell. Our DFT code's raw ones missed that by 0.036 e, which it took off itself. The printed tensors come to the following in e, for one atom of each site:

| Site | Atoms | Mean | Principal values of the symmetric part |
| --- | --- | --- | --- |
| F1 | 4 | -1.001 | -1.62 -0.70 -0.68 |
| F2 | 4 | -0.967 | -1.32 -0.86 -0.72 |
| F3 | 4 | -1.003 | -1.35 -0.93 -0.73 |
| F7 | 4 | -0.977 | -1.35 -0.87 -0.70 |
| F9 | 4 | -0.969 | -1.36 -0.87 -0.68 |
| F12 | 4 | -1.024 | -1.66 -0.74 -0.67 |
| F13 | 4 | -1.021 | -1.58 -0.80 -0.69 |
| F14 | 4 | -0.934 | -1.34 -0.78 -0.68 |
| F25 | 4 | -1.026 | -1.72 -0.74 -0.61 |
| K1 | 4 | 1.211 | 1.08 1.18 1.37 |
| Ca1 | 4 | 2.416 | 2.26 2.46 2.53 |
| Ge1 | 2 | 3.519 | 3.13 3.69 3.73 |
| Ge3 | 4 | 3.534 | 3.21 3.62 3.77 |

The mean Born charges are -0.99 on F (nominally -1), +1.21 on K (nominally +1), +2.42 on Ca (nominally +2) and +3.53 on Ge (nominally +4). A Born charge differs from the ion's own charge because electrons shift along the bonds as their lengths change. The nominal charges are only those assumed for the formula, and needn't be the ions' own.

## The lattice's part

In a slow field the ions move too, along the modes that were calculated for the vibrations at Γ. A mode with the mass-weighted eigenvector e has the dipole p(α) = Σ Z*(αβ) e(β)/√m, summed over the atoms, and adds 4π(e²/4πε₀) p(α) p(β)/(V ω²) to the permittivity, where e²/4πε₀ = 14.400 eV Å.

For the mode that adds most, at 198 cm⁻¹ (Bu), |p|² is 0.61940 e²/amu, ω² is 0.14485 eV/Å²/amu and V is 692.88 Å³. So it adds 4π × 14.400 × 0.61940/(692.88 × 0.14485) = 1.117 to the trace, or 0.372 to the mean. All the real modes that carry a dipole follow.

| cm⁻¹ | Symmetry | Dipole p (e/√amu) | Δε xx | yy | zz | yz | xz | xy | Mean |
| --- | --- | --- | --- | --- | --- | --- | --- | --- | --- |
| 46.2 | Bu | -0.0411 0.0000 0.0690 | 0.056 | 0.000 | 0.158 | 0.000 | -0.094 | 0.000 | 0.071 |
| 48.9 | Au | 0.0000 -0.0897 0.0000 | 0.000 | 0.239 | 0.000 | 0.000 | 0.000 | 0.000 | 0.080 |
| 50.9 | Bu | -0.0631 0.0000 -0.1715 | 0.109 | 0.000 | 0.806 | 0.000 | 0.297 | 0.000 | 0.305 |
| 54.3 | Au | 0.0000 0.1489 0.0000 | 0.000 | 0.534 | 0.000 | 0.000 | 0.000 | 0.000 | 0.178 |
| 66.8 | Au | 0.0000 -0.0871 0.0000 | 0.000 | 0.121 | 0.000 | 0.000 | 0.000 | 0.000 | 0.040 |
| 79.7 | Bu | -0.0301 0.0000 -0.2137 | 0.010 | 0.000 | 0.511 | 0.000 | 0.072 | 0.000 | 0.174 |
| 83.8 | Au | 0.0000 -0.0657 0.0000 | 0.000 | 0.044 | 0.000 | 0.000 | 0.000 | 0.000 | 0.015 |
| 94.6 | Au | 0.0000 0.0264 0.0000 | 0.000 | 0.006 | 0.000 | 0.000 | 0.000 | 0.000 | 0.002 |
| 96.3 | Bu | 0.0656 0.0000 0.1646 | 0.033 | 0.000 | 0.208 | 0.000 | 0.083 | 0.000 | 0.080 |
| 96.7 | Au | 0.0000 0.1702 0.0000 | 0.000 | 0.220 | 0.000 | 0.000 | 0.000 | 0.000 | 0.073 |
| 98.8 | Bu | 0.1744 0.0000 -0.2294 | 0.222 | 0.000 | 0.383 | 0.000 | -0.291 | 0.000 | 0.202 |
| 103.2 | Au | 0.0000 -0.0887 0.0000 | 0.000 | 0.052 | 0.000 | 0.000 | 0.000 | 0.000 | 0.017 |
| 106.3 | Bu | -0.0642 0.0000 0.0034 | 0.026 | 0.000 | 0.000 | 0.000 | -0.001 | 0.000 | 0.009 |
| 107.3 | Au | 0.0000 -0.0352 0.0000 | 0.000 | 0.008 | 0.000 | 0.000 | 0.000 | 0.000 | 0.003 |
| 116.7 | Bu | 0.0211 0.0000 -0.0209 | 0.002 | 0.000 | 0.002 | 0.000 | -0.002 | 0.000 | 0.002 |
| 125.1 | Bu | 0.3323 0.0000 0.1623 | 0.501 | 0.000 | 0.120 | 0.000 | 0.245 | 0.000 | 0.207 |
| 132.0 | Au | 0.0000 -0.1748 0.0000 | 0.000 | 0.125 | 0.000 | 0.000 | 0.000 | 0.000 | 0.042 |
| 143.9 | Au | 0.0000 -0.0965 0.0000 | 0.000 | 0.032 | 0.000 | 0.000 | 0.000 | 0.000 | 0.011 |
| 147.8 | Bu | -0.0262 0.0000 -0.2539 | 0.002 | 0.000 | 0.209 | 0.000 | 0.022 | 0.000 | 0.071 |
| 162.0 | Bu | -0.0724 0.0000 0.1700 | 0.014 | 0.000 | 0.078 | 0.000 | -0.033 | 0.000 | 0.031 |
| 164.8 | Au | 0.0000 0.5122 0.0000 | 0.000 | 0.686 | 0.000 | 0.000 | 0.000 | 0.000 | 0.229 |
| 198.5 | Bu | -0.7417 0.0000 -0.2633 | 0.992 | 0.000 | 0.125 | 0.000 | 0.352 | 0.000 | 0.372 |
| 198.6 | Au | 0.0000 0.3640 0.0000 | 0.000 | 0.239 | 0.000 | 0.000 | 0.000 | 0.000 | 0.080 |
| 199.9 | Au | 0.0000 -0.3165 0.0000 | 0.000 | 0.178 | 0.000 | 0.000 | 0.000 | 0.000 | 0.059 |
| 211.3 | Bu | -0.1344 0.0000 0.0308 | 0.029 | 0.000 | 0.002 | 0.000 | -0.007 | 0.000 | 0.010 |
| 212.7 | Au | 0.0000 -0.0830 0.0000 | 0.000 | 0.011 | 0.000 | 0.000 | 0.000 | 0.000 | 0.004 |
| 214.3 | Bu | 0.3633 0.0000 -0.4689 | 0.204 | 0.000 | 0.340 | 0.000 | -0.263 | 0.000 | 0.181 |
| 216.7 | Au | 0.0000 0.0947 0.0000 | 0.000 | 0.014 | 0.000 | 0.000 | 0.000 | 0.000 | 0.005 |
| 221.9 | Bu | -0.5220 0.0000 0.1758 | 0.393 | 0.000 | 0.045 | 0.000 | -0.132 | 0.000 | 0.146 |
| 225.6 | Au | 0.0000 0.2178 0.0000 | 0.000 | 0.066 | 0.000 | 0.000 | 0.000 | 0.000 | 0.022 |
| 230.0 | Bu | -0.0744 0.0000 -0.1170 | 0.007 | 0.000 | 0.018 | 0.000 | 0.012 | 0.000 | 0.009 |
| 242.0 | Au | 0.0000 0.1394 0.0000 | 0.000 | 0.024 | 0.000 | 0.000 | 0.000 | 0.000 | 0.008 |
| 243.1 | Bu | 0.3064 0.0000 -0.2940 | 0.113 | 0.000 | 0.104 | 0.000 | -0.108 | 0.000 | 0.072 |
| 251.9 | Au | 0.0000 -0.2381 0.0000 | 0.000 | 0.063 | 0.000 | 0.000 | 0.000 | 0.000 | 0.021 |
| 256.8 | Bu | -0.3573 0.0000 -0.1417 | 0.138 | 0.000 | 0.022 | 0.000 | 0.055 | 0.000 | 0.053 |
| 262.1 | Bu | 0.1765 0.0000 0.0679 | 0.032 | 0.000 | 0.005 | 0.000 | 0.012 | 0.000 | 0.012 |
| 272.0 | Au | 0.0000 -0.0173 0.0000 | 0.000 | 0.000 | 0.000 | 0.000 | 0.000 | 0.000 | 0.000 |
| 280.3 | Bu | -0.3949 0.0000 -0.3231 | 0.141 | 0.000 | 0.094 | 0.000 | 0.115 | 0.000 | 0.078 |
| 289.9 | Au | 0.0000 0.4928 0.0000 | 0.000 | 0.205 | 0.000 | 0.000 | 0.000 | 0.000 | 0.068 |
| 306.4 | Au | 0.0000 -0.1685 0.0000 | 0.000 | 0.021 | 0.000 | 0.000 | 0.000 | 0.000 | 0.007 |
| 311.8 | Au | 0.0000 0.0073 0.0000 | 0.000 | 0.000 | 0.000 | 0.000 | 0.000 | 0.000 | 0.000 |
| 314.5 | Bu | 0.2712 0.0000 -0.2273 | 0.053 | 0.000 | 0.037 | 0.000 | -0.044 | 0.000 | 0.030 |
| 317.4 | Bu | 0.0252 0.0000 0.1474 | 0.000 | 0.000 | 0.015 | 0.000 | 0.003 | 0.000 | 0.005 |
| 323.0 | Bu | -0.2439 0.0000 0.1808 | 0.040 | 0.000 | 0.022 | 0.000 | -0.030 | 0.000 | 0.021 |
| 326.2 | Au | 0.0000 -0.0593 0.0000 | 0.000 | 0.002 | 0.000 | 0.000 | 0.000 | 0.000 | 0.001 |
| 332.0 | Bu | -0.3224 0.0000 0.2699 | 0.067 | 0.000 | 0.047 | 0.000 | -0.056 | 0.000 | 0.038 |
| 333.9 | Au | 0.0000 0.1010 0.0000 | 0.000 | 0.006 | 0.000 | 0.000 | 0.000 | 0.000 | 0.002 |
| 339.2 | Bu | 0.1110 0.0000 0.6953 | 0.008 | 0.000 | 0.298 | 0.000 | 0.048 | 0.000 | 0.102 |
| 343.0 | Au | 0.0000 -0.4136 0.0000 | 0.000 | 0.103 | 0.000 | 0.000 | 0.000 | 0.000 | 0.034 |
| 348.0 | Bu | 0.3220 0.0000 0.2231 | 0.061 | 0.000 | 0.029 | 0.000 | 0.042 | 0.000 | 0.030 |
| 353.9 | Au | 0.0000 -0.5399 0.0000 | 0.000 | 0.165 | 0.000 | 0.000 | 0.000 | 0.000 | 0.055 |
| 371.0 | Au | 0.0000 -0.5635 0.0000 | 0.000 | 0.164 | 0.000 | 0.000 | 0.000 | 0.000 | 0.055 |
| 373.7 | Bu | -0.0288 0.0000 0.2365 | 0.000 | 0.000 | 0.028 | 0.000 | -0.003 | 0.000 | 0.010 |
| 379.8 | Au | 0.0000 0.4280 0.0000 | 0.000 | 0.090 | 0.000 | 0.000 | 0.000 | 0.000 | 0.030 |
| 392.4 | Bu | 0.0335 0.0000 -0.0082 | 0.001 | 0.000 | 0.000 | 0.000 | 0.000 | 0.000 | 0.000 |
| 396.4 | Bu | 0.2914 0.0000 0.4783 | 0.038 | 0.000 | 0.103 | 0.000 | 0.063 | 0.000 | 0.047 |
| 396.6 | Au | 0.0000 -0.0405 0.0000 | 0.000 | 0.001 | 0.000 | 0.000 | 0.000 | 0.000 | 0.000 |
| 460.3 | Bu | 0.0728 0.0000 0.2774 | 0.002 | 0.000 | 0.026 | 0.000 | 0.007 | 0.000 | 0.009 |
| 470.0 | Au | 0.0000 -0.0053 0.0000 | 0.000 | 0.000 | 0.000 | 0.000 | 0.000 | 0.000 | 0.000 |
| 488.3 | Au | 0.0000 0.1378 0.0000 | 0.000 | 0.006 | 0.000 | 0.000 | 0.000 | 0.000 | 0.002 |
| 488.6 | Bu | 0.0713 0.0000 0.0436 | 0.002 | 0.000 | 0.001 | 0.000 | 0.001 | 0.000 | 0.001 |
| 574.1 | Au | 0.0000 0.0360 0.0000 | 0.000 | 0.000 | 0.000 | 0.000 | 0.000 | 0.000 | 0.000 |
| 574.2 | Bu | -0.8685 0.0000 -0.3529 | 0.162 | 0.000 | 0.027 | 0.000 | 0.066 | 0.000 | 0.063 |
| 590.6 | Au | 0.0000 0.8625 0.0000 | 0.000 | 0.151 | 0.000 | 0.000 | 0.000 | 0.000 | 0.050 |
| 591.0 | Bu | -0.8779 0.0000 0.9551 | 0.157 | 0.000 | 0.185 | 0.000 | -0.170 | 0.000 | 0.114 |
| 604.8 | Au | 0.0000 -0.5344 0.0000 | 0.000 | 0.055 | 0.000 | 0.000 | 0.000 | 0.000 | 0.018 |
| 610.1 | Bu | -0.3379 0.0000 -0.6624 | 0.022 | 0.000 | 0.084 | 0.000 | 0.043 | 0.000 | 0.035 |
| 614.2 | Bu | 0.3478 0.0000 0.3898 | 0.023 | 0.000 | 0.029 | 0.000 | 0.026 | 0.000 | 0.017 |
| 615.7 | Au | 0.0000 -0.8901 0.0000 | 0.000 | 0.148 | 0.000 | 0.000 | 0.000 | 0.000 | 0.049 |
| 628.4 | Au | 0.0000 0.0174 0.0000 | 0.000 | 0.000 | 0.000 | 0.000 | 0.000 | 0.000 | 0.000 |
| 634.3 | Bu | 0.2682 0.0000 0.2290 | 0.013 | 0.000 | 0.009 | 0.000 | 0.011 | 0.000 | 0.007 |
| 644.1 | Au | 0.0000 0.2127 0.0000 | 0.000 | 0.008 | 0.000 | 0.000 | 0.000 | 0.000 | 0.003 |
| 646.6 | Bu | 0.5419 0.0000 -0.1168 | 0.050 | 0.000 | 0.002 | 0.000 | -0.011 | 0.000 | 0.017 |
| 656.8 | Au | 0.0000 0.0323 0.0000 | 0.000 | 0.000 | 0.000 | 0.000 | 0.000 | 0.000 | 0.000 |
| 669.6 | Bu | 0.1318 0.0000 -0.0771 | 0.003 | 0.000 | 0.001 | 0.000 | -0.002 | 0.000 | 0.001 |

With ε∞, the static permittivity is:

```
5.743  0.000  0.328
0.000  5.800  0.000
0.328  0.000  6.162
```

Its principal values are 5.56, 5.80 and 6.34, with a mean of 5.90, of which the lattice gives 66%. It is the value at fixed cell shape, harmonic and at 0 K.

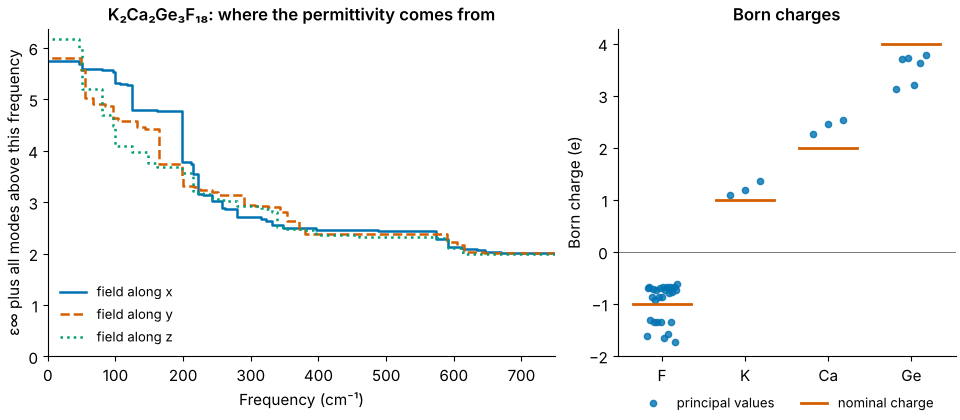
Left: the diagonal entries of the permittivity of polymorph F3-1 of K2Ca2Ge3F18, as ε∞ plus what each real polar mode adds, summed from the highest mode down, so that they reach the static values at zero frequency. Right: the three principal values of the Born charge of each site, by element.

## Longitudinal modes

A long longitudinal wave of polarisation carries its own field, which stiffens it. For a wave along the unit vector q, the dynamical matrix gains 4π(e²/4πε₀) (q·p)(q·p)′/(V q·ε∞·q) between any two polar modes. The table has the polar modes' frequencies in cm⁻¹, in order, without that field and for waves along each axis. A row needn't be one mode throughout, since the field mixes them.

| No field | q along x | q along y | q along z |
| --- | --- | --- | --- |
| 46.2 | 46.4 | 46.2 | 46.6 |
| 48.9 | 48.9 | 49.6 | 48.9 |
| 50.9 | 51.4 | 50.9 | 54.3 |
| 54.3 | 54.3 | 57.1 | 54.4 |
| 66.8 | 66.8 | 67.7 | 66.8 |
| 79.7 | 79.8 | 79.7 | 83.0 |
| 83.8 | 83.8 | 84.1 | 83.8 |
| 94.6 | 94.6 | 94.6 | 94.6 |
| 96.3 | 96.4 | 96.3 | 96.7 |
| 96.7 | 96.7 | 98.7 | 97.0 |
| 98.8 | 100.4 | 98.8 | 103.2 |
| 103.2 | 103.2 | 103.9 | 105.1 |
| 106.3 | 106.6 | 106.3 | 106.3 |
| 107.3 | 107.3 | 107.4 | 107.3 |
| 116.7 | 116.7 | 116.7 | 116.7 |
| 125.1 | 130.4 | 125.1 | 127.0 |
| 132.0 | 132.0 | 133.4 | 132.0 |
| 143.9 | 143.9 | 144.3 | 143.9 |
| 147.8 | 147.9 | 147.8 | 151.5 |
| 162.0 | 162.2 | 162.0 | 164.0 |
| 164.8 | 164.8 | 175.2 | 164.8 |
| 198.5 | 198.6 | 198.5 | 198.6 |
| 198.6 | 199.9 | 199.3 | 199.9 |
| 199.9 | 207.3 | 209.9 | 200.5 |
| 211.3 | 211.6 | 211.3 | 211.3 |
| 212.7 | 212.7 | 213.6 | 212.7 |
| 214.3 | 216.7 | 214.3 | 216.7 |
| 216.7 | 217.1 | 217.6 | 220.1 |
| 221.9 | 225.6 | 221.9 | 225.6 |
| 225.6 | 229.8 | 229.1 | 226.1 |
| 230.0 | 236.5 | 230.0 | 231.3 |
| 242.0 | 242.0 | 243.0 | 242.0 |
| 243.1 | 249.1 | 243.1 | 248.1 |
| 251.9 | 251.9 | 254.9 | 251.9 |
| 256.8 | 261.0 | 256.8 | 258.0 |
| 262.1 | 269.1 | 262.1 | 262.4 |
| 272.0 | 272.0 | 272.1 | 272.0 |
| 280.3 | 289.9 | 280.3 | 284.7 |
| 289.9 | 294.6 | 298.1 | 289.9 |
| 306.4 | 306.4 | 308.0 | 306.4 |
| 311.8 | 311.8 | 311.8 | 311.8 |
| 314.5 | 317.2 | 314.5 | 315.4 |
| 317.4 | 317.7 | 317.4 | 318.0 |
| 323.0 | 325.8 | 323.0 | 323.7 |
| 326.2 | 326.2 | 326.3 | 326.2 |
| 332.0 | 333.9 | 332.0 | 332.8 |
| 333.9 | 337.5 | 334.1 | 333.9 |
| 339.2 | 340.9 | 339.2 | 343.0 |
| 343.0 | 343.0 | 345.6 | 347.0 |
| 348.0 | 353.9 | 348.0 | 353.9 |
| 353.9 | 361.0 | 360.5 | 362.1 |
| 371.0 | 371.0 | 373.7 | 371.0 |
| 373.7 | 373.8 | 376.6 | 377.6 |
| 379.8 | 379.8 | 392.4 | 379.8 |
| 392.4 | 392.4 | 396.4 | 392.4 |
| 396.4 | 396.6 | 396.5 | 396.6 |
| 396.6 | 402.1 | 409.5 | 412.3 |
| 460.3 | 460.5 | 460.3 | 463.8 |
| 470.0 | 470.0 | 470.0 | 470.0 |
| 488.3 | 488.3 | 488.6 | 488.3 |
| 488.6 | 488.7 | 489.0 | 488.7 |
| 574.1 | 574.1 | 574.1 | 574.1 |
| 574.2 | 580.9 | 574.2 | 575.5 |
| 590.6 | 590.6 | 591.0 | 590.6 |
| 591.0 | 604.8 | 597.6 | 601.7 |
| 604.8 | 605.9 | 608.1 | 604.8 |
| 610.1 | 612.5 | 610.1 | 613.3 |
| 614.2 | 615.7 | 614.2 | 615.7 |
| 615.7 | 627.1 | 628.4 | 628.4 |
| 628.4 | 628.4 | 634.3 | 632.3 |
| 634.3 | 637.6 | 642.3 | 644.1 |
| 644.1 | 644.1 | 646.6 | 645.6 |
| 646.6 | 656.8 | 656.7 | 656.8 |
| 656.8 | 667.7 | 669.6 | 661.6 |
| 669.6 | 681.8 | 672.4 | 671.0 |

The Lyddane–Sachs–Teller relation checks the bookkeeping: the product of the squared frequencies with the field, over that without it, has to equal ε(0)/ε∞ along q. Along x the product is 2.846, and 5.743/2.018 = 2.846. Along y the product is 2.881, and 5.800/2.013 = 2.881. Along z the product is 3.101, and 6.162/1.987 = 3.101.

Over all directions the highest polar vibration reaches 682 cm⁻¹, against 670 without the field.

## Error bars

The response was calculated again on the same structure in HSE06, from a mesh of 3×2×1, to see how much rests on the functional. That run printed:

```
  ε∞ (high-frequency dielectric tensor):
        1.971923    -0.000000     0.005451
       -0.000000     1.968450    -0.000000
        0.005451    -0.000000     1.944392
  Born effective charges Z* (e; rows j = field, columns β = displacement):
    site 0:
        -1.04104   -0.21907   -0.37738
        -0.23757   -0.85778   -0.27655
        -0.38109   -0.26313   -1.11037
    site 1:
        -0.97281    0.28761   -0.08655
         0.27212   -1.07837    0.04148
        -0.07694    0.03139   -0.86574
    site 2:
        -0.92179   -0.17088   -0.23805
        -0.16921   -1.00930   -0.10460
        -0.23081   -0.11752   -1.09439
    site 3:
        -0.92179   -0.17088   -0.23805
        -0.16921   -1.00930   -0.10460
        -0.23081   -0.11752   -1.09439
    site 4:
        -0.92179    0.17088   -0.23805
         0.16921   -1.00930    0.10460
        -0.23081    0.11752   -1.09439
    site 5:
        -0.92179    0.17088   -0.23805
         0.16921   -1.00930    0.10460
        -0.23081    0.11752   -1.09439
    site 6:
        -0.86925   -0.03013   -0.26769
        -0.01147   -0.88103   -0.02217
        -0.29219   -0.02714   -1.19123
    site 7:
        -1.04104    0.21907   -0.37738
         0.23757   -0.85778    0.27655
        -0.38109    0.26313   -1.11037
    site 8:
        -0.89629    0.30474    0.05904
         0.30877   -1.13738   -0.04764
         0.06254   -0.05274   -0.88383
    site 9:
        -0.89629   -0.30474    0.05904
        -0.30877   -1.13738    0.04764
         0.06254    0.05274   -0.88383
    site 10:
        -0.86925    0.03013   -0.26769
         0.01147   -0.88103    0.02217
        -0.29219    0.02714   -1.19123
    site 11:
        -1.25198    0.28671    0.35361
         0.27432   -0.82220   -0.19426
         0.37225   -0.20551   -1.00803
    site 12:
        -1.07598   -0.36418    0.23468
        -0.36076   -1.03070    0.21152
         0.22968    0.20275   -0.96640
    site 13:
        -0.92315    0.17743    0.15600
         0.19851   -0.99927   -0.26761
         0.14703   -0.24661   -0.89380
    site 14:
        -1.25198    0.28671    0.35361
         0.27432   -0.82220   -0.19426
         0.37225   -0.20551   -1.00803
    site 15:
        -0.97281   -0.28761   -0.08655
        -0.27212   -1.07837   -0.04148
        -0.07694   -0.03139   -0.86574
    site 16:
        -1.25198   -0.28671    0.35361
        -0.27432   -0.82220    0.19426
         0.37225    0.20551   -1.00803
    site 17:
        -0.86925    0.03013   -0.26769
         0.01147   -0.88103    0.02217
        -0.29219    0.02714   -1.19123
    site 18:
        -1.07598    0.36418    0.23468
         0.36076   -1.03070   -0.21152
         0.22968   -0.20275   -0.96640
    site 19:
        -0.92315   -0.17743    0.15600
        -0.19851   -0.99927    0.26761
         0.14703    0.24661   -0.89380
    site 20:
        -0.97281    0.28761   -0.08655
         0.27212   -1.07837    0.04148
        -0.07694    0.03139   -0.86574
    site 21:
        -1.04104   -0.21907   -0.37738
        -0.23757   -0.85778   -0.27655
        -0.38109   -0.26313   -1.11037
    site 22:
        -1.04104    0.21907   -0.37738
         0.23757   -0.85778    0.27655
        -0.38109    0.26313   -1.11037
    site 23:
        -0.86925   -0.03013   -0.26769
        -0.01147   -0.88103   -0.02217
        -0.29219   -0.02714   -1.19123
    site 24:
        -1.23789    0.48243    0.12748
         0.46186   -1.17539   -0.16248
         0.12103   -0.17263   -0.67005
    site 25:
        -0.89629   -0.30474    0.05904
        -0.30877   -1.13738    0.04764
         0.06254    0.05274   -0.88383
    site 26:
        -0.92315   -0.17743    0.15600
        -0.19851   -0.99927    0.26761
         0.14703    0.24661   -0.89380
    site 27:
        -1.07598    0.36418    0.23468
         0.36076   -1.03070   -0.21152
         0.22968   -0.20275   -0.96640
    site 28:
        -1.07598   -0.36418    0.23468
        -0.36076   -1.03070    0.21152
         0.22968    0.20275   -0.96640
    site 29:
        -0.89629    0.30474    0.05904
         0.30877   -1.13738   -0.04764
         0.06254   -0.05274   -0.88383
    site 30:
        -0.92315    0.17743    0.15600
         0.19851   -0.99927   -0.26761
         0.14703   -0.24661   -0.89380
    site 31:
        -1.23789   -0.48243    0.12748
        -0.46186   -1.17539    0.16248
         0.12103    0.17263   -0.67005
    site 32:
        -1.25198   -0.28671    0.35361
        -0.27432   -0.82220    0.19426
         0.37225    0.20551   -1.00803
    site 33:
        -0.97281   -0.28761   -0.08655
        -0.27212   -1.07837   -0.04148
        -0.07694   -0.03139   -0.86574
    site 34:
        -1.23789   -0.48243    0.12748
        -0.46186   -1.17539    0.16248
         0.12103    0.17263   -0.67005
    site 35:
        -1.23789    0.48243    0.12748
         0.46186   -1.17539   -0.16248
         0.12103   -0.17263   -0.67005
    site 36:
         1.17367    0.02510   -0.01490
         0.00954    1.22723    0.13739
        -0.03553    0.13109    1.23121
    site 37:
         1.17367   -0.02510   -0.01490
        -0.00954    1.22723   -0.13739
        -0.03553   -0.13109    1.23121
    site 38:
         1.17367   -0.02510   -0.01490
        -0.00954    1.22723   -0.13739
        -0.03553   -0.13109    1.23121
    site 39:
         1.17367    0.02510   -0.01490
         0.00954    1.22723    0.13739
        -0.03553    0.13109    1.23121
    site 40:
         2.51940   -0.00876   -0.01018
         0.00026    2.40452   -0.07255
         0.02916   -0.09695    2.31071
    site 41:
         2.51940    0.00876   -0.01018
        -0.00026    2.40452    0.07255
         0.02916    0.09695    2.31071
    site 42:
         2.51940    0.00876   -0.01018
        -0.00026    2.40452    0.07255
         0.02916    0.09695    2.31071
    site 43:
         2.51940   -0.00876   -0.01018
         0.00026    2.40452   -0.07255
         0.02916   -0.09695    2.31071
    site 44:
         3.72568   -0.03395    0.08531
        -0.05223    3.33141    0.24703
         0.01016    0.23671    3.58215
    site 45:
         3.72568    0.03395    0.08531
         0.05223    3.33141   -0.24703
         0.01016   -0.23671    3.58215
    site 46:
         3.63427   -0.07023    0.02130
         0.03023    3.69397    0.19991
         0.04978    0.20426    3.35086
    site 47:
         3.63427    0.07023    0.02130
        -0.03023    3.69397   -0.19991
         0.04978   -0.20426    3.35086
    site 48:
         3.63427    0.07023    0.02130
        -0.03023    3.69397   -0.19991
         0.04978   -0.20426    3.35086
    site 49:
         3.63427   -0.07023    0.02130
         0.03023    3.69397    0.19991
         0.04978    0.20426    3.35086
  Z* charge neutrality: 7.310e-6 e pre-enforcement
```

Its mean ε∞ is 1.9616, and its Born charges differ from the first run's by at most 0.038 e.

The mean of ε∞ is 2.01 ± 0.01. Worked out again, it changes by 0.003 with ε∞ raised by the program's estimate of its error. With the field's response in HSE06 instead it is 1.96, which the error bar leaves out.

The mean static permittivity is 5.90 ± 0.02. Worked out again, it changes by 0.010 with every frequency raised by 0.06%, as the tests moved the first frozen mode, with its noise added in quadrature; by 0.003 with ε∞ raised by the program's estimate of its error. In quadrature those give 0.010. With the field's response in HSE06 instead it is 5.87, which the error bar leaves out.

The error bars are numerical, and rounded up. They leave out the functional's own error, which is usually the larger, and all effects of temperature.

```
Our DFT code, r²SCAN, ε∞ and the Born charges: 50 atoms (P2_1/c at rest), 4×2×2 k-points, 500 eV, 4 s on one NVIDIA H100 GPU
Our DFT code, HSE06, ε∞ and the Born charges: 50 atoms (P2_1/c at rest), 3×2×1 k-points, 500 eV, 66 s on one NVIDIA H100 GPU
```

## Limits

The static value is harmonic, at 0 K and fixed cell shape, and leaves out any conduction by ions or electrons.
